# The vibrations under pressure: CaNi5Sn3, polymorph S1

CaNi5Sn3 is treated as an alloy, with no charges.

The modes are from r²SCAN+rVV10, in our DFT code. The log of the vibrations tells of the occupations.

Pressure shortens bonds and usually raises their frequencies, and a mode that falls instead may point to a coming distortion. The elastic constants and the atoms' shifts under strain, from strained cells, gave the cell and the atoms for a small pressure of each sign. Each of those cells then had its force constants calculated as the relaxed one had, by displacements of 0.015 Å in r²SCAN+rVV10, in our DFT code.

The relaxed cell was strained in each of the six ways, in both senses, with the atoms held at their fractional places. The stress in GPa, positive in tension, and the forces in eV/Å are from r²SCAN+rVV10 on a mesh of 9×5×5 k-points. Shears are engineering strains, and tensors are listed as xx, yy, zz, yz, xz and xy. Our DFT code returned:

```
strain xx +1%
stress 2.0321 0.7865 0.8153 0.0000 0.0000 0.0000
Ca1 0.01286 -0.01317 0.00000
Ca2 0.01286 0.01317 0.00000
Ni1 0.00593 -0.01426 0.00000
Ni2 -0.04844 0.00185 0.00000
Ni3 -0.01476 -0.05249 0.00000
Ni4 -0.01476 0.05249 0.00000
Ni5 -0.04844 -0.00185 0.00000
Ni6 0.00593 0.01426 0.00000
Ni7 0.06332 0.01808 0.00000
Ni8 0.06332 -0.01808 0.00000
Ni9 -0.00818 0.00000 0.00000
Ni10 -0.00893 0.00000 0.00000
Sn1 -0.01812 -0.00446 0.00000
Sn2 -0.01812 0.00446 0.00000
Sn3 0.02204 0.00000 0.00000
Sn4 0.02385 0.00827 0.00000
Sn5 -0.05423 0.00000 0.00000
Sn6 0.02385 -0.00827 0.00000

strain xx -1%
stress -2.1937 -0.8573 -0.8385 0.0000 0.0000 0.0000
Ca1 -0.01531 0.01267 0.00000
Ca2 -0.01531 -0.01267 0.00000
Ni1 0.03351 0.02581 0.00000
Ni2 0.02413 0.03185 0.00000
Ni3 0.00271 0.01779 0.00000
Ni4 0.00271 -0.01779 0.00000
Ni5 0.02413 -0.03185 0.00000
Ni6 0.03351 -0.02581 0.00000
Ni7 -0.07038 -0.02310 0.00000
Ni8 -0.07038 0.02310 0.00000
Ni9 0.01422 0.00000 0.00000
Ni10 0.00953 0.00000 0.00000
Sn1 0.05087 -0.04462 0.00000
Sn2 0.05087 0.04462 0.00000
Sn3 -0.08194 0.00000 0.00000
Sn4 -0.02806 -0.01521 0.00000
Sn5 0.06325 0.00000 0.00000
Sn6 -0.02806 0.01521 0.00000

strain yy +1%
stress 0.8016 2.0173 0.8154 0.0000 0.0000 0.0000
Ca1 -0.01322 0.01328 0.00000
Ca2 -0.01322 -0.01328 0.00000
Ni1 0.05041 0.04014 0.00000
Ni2 -0.00286 0.03308 0.00000
Ni3 0.01023 -0.01060 0.00000
Ni4 0.01023 0.01060 0.00000
Ni5 -0.00286 -0.03308 0.00000
Ni6 0.05041 -0.04014 0.00000
Ni7 -0.02856 0.03970 0.00000
Ni8 -0.02856 -0.03970 0.00000
Ni9 -0.06262 0.00000 0.00000
Ni10 0.00908 0.00000 0.00000
Sn1 0.00781 0.02365 0.00000
Sn2 0.00781 -0.02365 0.00000
Sn3 -0.00064 0.00000 0.00000
Sn4 0.00714 0.04478 0.00000
Sn5 -0.00772 0.00000 0.00000
Sn6 0.00714 -0.04478 0.00000

strain yy -1%
stress -0.8410 -2.2103 -0.8386 0.0000 0.0000 0.0000
Ca1 0.01495 -0.01256 0.00000
Ca2 0.01495 0.01256 0.00000
Ni1 -0.01209 -0.03862 0.00000
Ni2 -0.02462 -0.00787 0.00000
Ni3 -0.02309 -0.03158 0.00000
Ni4 -0.02309 0.03158 0.00000
Ni5 -0.02462 0.00787 0.00000
Ni6 -0.01209 0.03862 0.00000
Ni7 0.02940 -0.05060 0.00000
Ni8 0.02940 0.05060 0.00000
Ni9 0.06637 0.00000 0.00000
Ni10 -0.00945 0.00000 0.00000
Sn1 0.01977 -0.07621 0.00000
Sn2 0.01977 0.07621 0.00000
Sn3 -0.05840 0.00000 0.00000
Sn4 -0.01099 -0.05306 0.00000
Sn5 0.01481 0.00000 0.00000
Sn6 -0.01099 0.05306 0.00000

strain zz +1%
stress 0.7971 0.7971 2.3300 0.0000 0.0000 0.0000
Ca1 0.00000 0.00000 0.00000
Ca2 0.00000 0.00000 0.00000
Ni1 0.06794 -0.05358 0.00000
Ni2 0.01243 0.08563 0.00000
Ni3 -0.08037 -0.03205 0.00000
Ni4 -0.08037 0.03205 0.00000
Ni5 0.01243 -0.08563 0.00000
Ni6 0.06794 0.05358 0.00000
Ni7 0.00102 0.00178 0.00000
Ni8 0.00102 -0.00178 0.00000
Ni9 -0.00205 0.00000 0.00000
Ni10 0.00000 0.00000 0.00000
Sn1 0.02684 -0.04649 0.00000
Sn2 0.02684 0.04649 0.00000
Sn3 -0.05368 0.00000 0.00000
Sn4 0.02466 0.04272 0.00000
Sn5 -0.04933 0.00000 0.00000
Sn6 0.02466 -0.04272 0.00000

strain zz -1%
stress -0.8566 -0.8566 -2.5039 0.0000 0.0000 0.0000
Ca1 0.00000 0.00000 0.00000
Ca2 0.00000 0.00000 0.00000
Ni1 -0.03254 0.06763 0.00000
Ni2 -0.04230 -0.06199 0.00000
Ni3 0.07484 -0.00563 0.00000
Ni4 0.07484 0.00563 0.00000
Ni5 -0.04230 0.06199 0.00000
Ni6 -0.03254 -0.06763 0.00000
Ni7 -0.00076 -0.00131 0.00000
Ni8 -0.00076 0.00131 0.00000
Ni9 0.00152 0.00000 0.00000
Ni10 0.00000 0.00000 0.00000
Sn1 -0.00089 0.00154 0.00000
Sn2 -0.00089 -0.00154 0.00000
Sn3 0.00178 0.00000 0.00000
Sn4 -0.03130 -0.05422 0.00000
Sn5 0.06261 0.00000 0.00000
Sn6 -0.03130 0.05422 0.00000

strain yz +2%
stress -0.0199 -0.0265 -0.0711 1.1570 0.0000 0.0000
Ca1 0.00025 -0.00220 0.00005
Ca2 0.00025 0.00220 -0.00005
Ni1 0.01587 0.00837 -0.10057
Ni2 -0.01624 0.01422 0.12380
Ni3 -0.00767 -0.01686 -0.02347
Ni4 -0.00767 0.01686 0.02347
Ni5 -0.01624 -0.01422 -0.12380
Ni6 0.01587 -0.00837 0.10057
Ni7 0.00376 0.00130 -0.06691
Ni8 0.00376 -0.00130 0.06691
Ni9 0.00600 0.00000 0.00000
Ni10 -0.00366 0.00000 0.00000
Sn1 0.01623 -0.02272 -0.08810
Sn2 0.01623 0.02272 0.08810
Sn3 -0.02314 0.00000 0.00000
Sn4 -0.00389 -0.00494 0.04701
Sn5 0.00420 0.00000 0.00000
Sn6 -0.00389 0.00494 -0.04701

strain yz -2%
stress -0.0199 -0.0265 -0.0711 -1.1570 0.0000 0.0000
Ca1 0.00024 -0.00220 -0.00005
Ca2 0.00024 0.00220 0.00005
Ni1 0.01587 0.00837 0.10057
Ni2 -0.01624 0.01422 -0.12380
Ni3 -0.00767 -0.01685 0.02347
Ni4 -0.00767 0.01685 -0.02347
Ni5 -0.01624 -0.01422 0.12380
Ni6 0.01587 -0.00837 -0.10057
Ni7 0.00376 0.00129 0.06691
Ni8 0.00376 -0.00129 -0.06691
Ni9 0.00600 0.00000 0.00000
Ni10 -0.00367 0.00000 0.00000
Sn1 0.01623 -0.02272 0.08810
Sn2 0.01623 0.02272 -0.08810
Sn3 -0.02314 0.00000 0.00000
Sn4 -0.00389 -0.00494 -0.04701
Sn5 0.00420 0.00000 0.00000
Sn6 -0.00389 0.00494 0.04701

strain xz +2%
stress -0.0265 -0.0199 -0.0710 0.0000 1.1570 0.0000
Ca1 -0.00024 0.00220 0.00000
Ca2 -0.00024 -0.00220 0.00000
Ni1 0.02062 0.00305 0.08490
Ni2 -0.01187 0.01167 0.04438
Ni3 -0.00070 -0.02045 -0.12967
Ni4 -0.00070 0.02045 -0.12967
Ni5 -0.01187 -0.01167 0.04438
Ni6 0.02062 -0.00305 0.08490
Ni7 -0.00376 -0.00129 -0.03846
Ni8 -0.00376 0.00129 -0.03846
Ni9 -0.00599 0.00000 0.07743
Ni10 0.00366 0.00000 -0.00014
Sn1 0.01001 -0.02274 0.05109
Sn2 0.01001 0.02274 0.05109
Sn3 -0.02933 0.00000 -0.10150
Sn4 -0.00166 -0.00466 0.02705
Sn5 0.00690 0.00000 -0.05438
Sn6 -0.00166 0.00466 0.02705

strain xz -2%
stress -0.0265 -0.0198 -0.0710 0.0000 -1.1570 0.0000
Ca1 -0.00024 0.00220 0.00000
Ca2 -0.00024 -0.00220 0.00000
Ni1 0.02063 0.00305 -0.08490
Ni2 -0.01188 0.01168 -0.04438
Ni3 -0.00071 -0.02045 0.12967
Ni4 -0.00071 0.02045 0.12967
Ni5 -0.01188 -0.01168 -0.04438
Ni6 0.02063 -0.00305 -0.08490
Ni7 -0.00376 -0.00129 0.03846
Ni8 -0.00376 0.00129 0.03846
Ni9 -0.00599 0.00000 -0.07743
Ni10 0.00366 0.00000 0.00014
Sn1 0.01001 -0.02274 -0.05109
Sn2 0.01001 0.02274 -0.05109
Sn3 -0.02933 0.00000 0.10150
Sn4 -0.00166 -0.00466 -0.02705
Sn5 0.00690 0.00000 0.05438
Sn6 -0.00166 0.00466 -0.02705

strain xy +2%
stress -0.0885 -0.0256 -0.0077 0.0000 0.0000 1.2903
Ca1 -0.02519 -0.02841 0.00000
Ca2 0.02662 -0.02797 0.00000
Ni1 -0.01515 0.03928 0.00000
Ni2 -0.07128 0.04658 0.00000
Ni3 -0.05494 0.03656 0.00000
Ni4 0.04100 0.06952 0.00000
Ni5 0.04504 0.01583 0.00000
Ni6 0.05318 0.02727 0.00000
Ni7 0.02104 -0.06827 0.00000
Ni8 -0.02800 -0.06644 0.00000
Ni9 0.00964 -0.10997 0.00000
Ni10 -0.00022 0.01850 0.00000
Sn1 0.04374 -0.03255 0.00000
Sn2 -0.01624 0.02079 0.00000
Sn3 -0.02922 0.04564 0.00000
Sn4 0.03460 0.02295 0.00000
Sn5 0.00495 -0.03832 0.00000
Sn6 -0.03956 0.02901 0.00000

strain xy -2%
stress -0.0885 -0.0256 -0.0077 0.0000 0.0000 -1.2903
Ca1 0.02662 0.02797 0.00000
Ca2 -0.02519 0.02841 0.00000
Ni1 0.05318 -0.02727 0.00000
Ni2 0.04504 -0.01583 0.00000
Ni3 0.04100 -0.06952 0.00000
Ni4 -0.05494 -0.03656 0.00000
Ni5 -0.07128 -0.04658 0.00000
Ni6 -0.01515 -0.03928 0.00000
Ni7 -0.02800 0.06644 0.00000
Ni8 0.02104 0.06827 0.00000
Ni9 0.00964 0.10997 0.00000
Ni10 -0.00022 -0.01850 0.00000
Sn1 -0.01624 -0.02079 0.00000
Sn2 0.04374 0.03255 0.00000
Sn3 -0.02922 -0.04564 0.00000
Sn4 -0.03956 -0.02901 0.00000
Sn5 0.00495 0.03832 0.00000
Sn6 0.03460 -0.02295 0.00000
```

## The squeezed cell

Its vectors, as rows in Å, are:

```
 0.0000   0.0000   4.1712
 8.9369   0.0000   0.0000
-4.4684   7.7396   0.0000
```

It returned this stress in GPa, positive in tension:

```
-1.4783   0.0000   0.0000
 0.0000  -1.4783   0.0000
 0.0000   0.0000  -1.4708
```

So its pressure is +1.4753 GPa from the relaxed cell's 0.0005, at a volume -1.20% from it. The largest force left on an atom is 1.8 meV/Å. Its displaced cells returned these forces in eV/Å, with the shifts in Å:

```
at rest
Ca1 0.00000 0.00000 0.00000
Ca2 0.00000 0.00000 0.00000
Ni1 0.00010 -0.00013 0.00000
Ni2 0.00006 0.00015 0.00000
Ni3 -0.00016 -0.00002 0.00000
Ni4 -0.00016 0.00002 0.00000
Ni5 0.00006 -0.00015 0.00000
Ni6 0.00010 0.00013 0.00000
Ni7 -0.00019 -0.00032 0.00000
Ni8 -0.00019 0.00032 0.00000
Ni9 0.00037 0.00000 0.00000
Ni10 0.00000 0.00000 0.00000
Sn1 -0.00021 0.00036 0.00000
Sn2 -0.00021 -0.00036 0.00000
Sn3 0.00041 0.00000 0.00000
Sn4 0.00090 0.00156 0.00000
Sn5 -0.00180 0.00000 0.00000
Sn6 0.00090 -0.00156 0.00000

Ca1 moved by 0.01359 0.00000 0.00634
Ca1 -0.06238 0.00015 -0.02152
Ca2 -0.00061 -0.00072 0.00013
Ni1 0.00073 0.00098 0.00046
Ni2 0.00258 0.00058 0.00045
Ni3 0.00084 -0.00090 0.00047
Ni4 0.00141 -0.00011 0.00073
Ni5 0.00100 0.00168 0.00078
Ni6 0.00322 0.00164 0.00086
Ni7 0.00947 -0.00144 -0.00007
Ni8 0.00228 0.00307 -0.00005
Ni9 0.00291 -0.00508 -0.00005
Ni10 0.00023 -0.00006 0.00023
Sn1 0.00860 -0.00109 0.00008
Sn2 0.00060 -0.00325 0.00008
Sn3 0.00411 0.00485 0.00009
Sn4 0.01564 -0.00811 0.00598
Sn5 -0.00481 -0.00061 0.00577
Sn6 0.01418 0.00842 0.00557

Ca1 moved by -0.01359 0.00000 -0.00634
Ca1 0.06197 0.00015 0.02152
Ca2 0.00062 0.00071 -0.00013
Ni1 -0.00053 -0.00123 -0.00046
Ni2 -0.00247 -0.00027 -0.00047
Ni3 -0.00114 0.00085 -0.00045
Ni4 -0.00191 0.00022 -0.00085
Ni5 -0.00086 -0.00199 -0.00080
Ni6 -0.00283 -0.00129 -0.00072
Ni7 -0.00930 0.00078 0.00004
Ni8 -0.00268 -0.00251 0.00006
Ni9 -0.00219 0.00522 0.00006
Ni10 -0.00024 0.00007 -0.00023
Sn1 -0.00920 0.00192 -0.00009
Sn2 -0.00104 0.00254 -0.00009
Sn3 -0.00321 -0.00475 -0.00008
Sn4 -0.01345 0.01089 -0.00557
Sn5 0.00123 0.00060 -0.00577
Sn6 -0.01276 -0.01190 -0.00598

Ni1 moved by 0.01359 0.00000 0.00634
Ca1 0.00063 0.00067 0.00046
Ca2 0.00291 0.00070 0.00075
Ni1 -0.07974 -0.01298 -0.06188
Ni2 0.00042 -0.00327 -0.00003
Ni3 0.00471 0.00080 -0.00003
Ni4 -0.00152 -0.00226 0.00140
Ni5 0.01535 0.00608 0.00106
Ni6 -0.00152 0.00181 -0.00295
Ni7 -0.00003 0.00011 -0.00009
Ni8 0.00820 0.01395 0.01814
Ni9 0.00496 0.00101 0.00039
Ni10 0.01509 -0.00710 -0.00123
Sn1 0.00168 0.00154 0.00008
Sn2 0.00200 0.00076 0.00018
Sn3 -0.00081 -0.01601 0.04405
Sn4 0.00172 0.00227 0.00027
Sn5 0.02623 0.00917 0.00093
Sn6 -0.00027 0.00275 -0.00151

Ni1 moved by -0.01359 0.00000 -0.00634
Ca1 -0.00064 -0.00067 -0.00046
Ca2 -0.00314 -0.00054 -0.00083
Ni1 0.08019 0.01398 0.06027
Ni2 -0.00031 0.00357 0.00003
Ni3 -0.00503 -0.00085 0.00003
Ni4 0.00124 0.00231 -0.00139
Ni5 -0.01417 -0.00576 -0.00105
Ni6 0.00171 -0.00140 0.00291
Ni7 -0.00037 -0.00076 0.00008
Ni8 -0.00849 -0.01276 -0.01734
Ni9 -0.00433 -0.00107 -0.00042
Ni10 -0.01418 0.00659 0.00119
Sn1 -0.00206 -0.00081 -0.00008
Sn2 -0.00238 -0.00146 -0.00019
Sn3 0.00156 0.01537 -0.04310
Sn4 0.00010 0.00087 -0.00028
Sn5 -0.03174 -0.01054 -0.00084
Sn6 0.00203 -0.00607 0.00145

Ni1 moved by -0.00750 0.01299 0.00000
Ca1 0.00072 0.00169 0.00000
Ca2 -0.00319 0.00040 0.00000
Ni1 0.03070 -0.12691 0.00000
Ni2 -0.00149 0.00550 0.00000
Ni3 -0.00402 -0.00134 0.00000
Ni4 -0.00170 -0.00266 0.00000
Ni5 0.00130 0.00191 0.00000
Ni6 -0.00056 0.01361 0.00000
Ni7 -0.00020 -0.00087 0.00000
Ni8 0.00569 0.00138 0.00000
Ni9 -0.00127 0.00077 0.00000
Ni10 -0.01706 0.00910 0.00000
Sn1 -0.00193 -0.00022 0.00000
Sn2 -0.00134 -0.00249 0.00000
Sn3 -0.00794 0.03769 0.00000
Sn4 0.00194 0.00332 0.00000
Sn5 0.00199 0.00415 0.00000
Sn6 -0.00163 0.05497 0.00000

Ni1 moved by 0.00750 -0.01299 0.00000
Ca1 -0.00069 -0.00165 0.00000
Ca2 0.00295 -0.00029 0.00000
Ni1 -0.03179 0.12611 0.00000
Ni2 0.00155 -0.00515 0.00000
Ni3 0.00368 0.00131 0.00000
Ni4 0.00143 0.00267 0.00000
Ni5 -0.00135 -0.00231 0.00000
Ni6 0.00072 -0.01444 0.00000
Ni7 -0.00016 0.00020 0.00000
Ni8 -0.00602 -0.00085 0.00000
Ni9 0.00201 -0.00081 0.00000
Ni10 0.01821 -0.00974 0.00000
Sn1 0.00160 0.00091 0.00000
Sn2 0.00097 0.00182 0.00000
Sn3 0.00883 -0.03866 0.00000
Sn4 -0.00020 -0.00030 0.00000
Sn5 -0.00545 -0.00408 0.00000
Sn6 0.00371 -0.05474 0.00000

Ni7 moved by 0.01359 0.00000 0.00634
Ca1 0.00911 0.00119 -0.00004
Ca2 0.00248 -0.00515 -0.00007
Ni1 0.00027 -0.00005 -0.00009
Ni2 0.01977 -0.00698 0.01850
Ni3 0.00121 0.00084 0.00042
Ni4 -0.00057 0.00012 -0.00008
Ni5 0.00314 0.00175 0.00039
Ni6 0.00838 -0.01058 0.01735
Ni7 -0.09810 -0.00404 -0.06135
Ni8 -0.00077 0.00120 0.00048
Ni9 -0.00018 -0.00087 0.00046
Ni10 -0.00034 0.00110 -0.00038
Sn1 0.04345 0.01723 -0.00081
Sn2 0.00010 -0.00019 -0.00043
Sn3 -0.00030 -0.00647 -0.00068
Sn4 0.00929 0.01503 0.02575
Sn5 -0.00026 -0.00248 0.00029
Sn6 0.00332 -0.00164 0.00029

Ni7 moved by -0.01359 0.00000 -0.00634
Ca1 -0.00967 -0.00121 0.00007
Ca2 -0.00247 0.00505 0.00004
Ni1 -0.00007 -0.00021 0.00009
Ni2 -0.01877 0.00712 -0.01701
Ni3 -0.00152 -0.00088 -0.00040
Ni4 0.00025 -0.00008 0.00009
Ni5 -0.00306 -0.00211 -0.00042
Ni6 -0.00831 0.01132 -0.01814
Ni7 0.09496 0.00286 0.06201
Ni8 0.00039 -0.00054 -0.00046
Ni9 0.00095 0.00085 -0.00048
Ni10 0.00029 -0.00112 0.00036
Sn1 -0.04117 -0.01523 0.00059
Sn2 -0.00049 -0.00051 0.00042
Sn3 0.00126 0.00636 0.00070
Sn4 -0.00774 -0.01271 -0.02688
Sn5 -0.00332 0.00248 -0.00029
Sn6 -0.00150 -0.00146 -0.00029

Ni10 moved by 0.01359 0.00000 0.00634
Ca1 0.00023 0.00005 0.00023
Ca2 0.00023 -0.00005 0.00023
Ni1 0.01427 -0.00982 -0.00117
Ni2 0.00089 -0.00097 -0.00122
Ni3 0.01571 0.00669 -0.00124
Ni4 0.01571 -0.00669 -0.00124
Ni5 0.00089 0.00097 -0.00122
Ni6 0.01427 0.00982 -0.00117
Ni7 -0.00048 0.00080 -0.00036
Ni8 -0.00048 -0.00080 -0.00036
Ni9 0.00195 0.00000 -0.00040
Ni10 -0.07873 0.00000 -0.01539
Sn1 -0.00008 -0.00595 0.00735
Sn2 -0.00008 0.00595 0.00735
Sn3 0.01054 0.00000 0.00669
Sn4 0.00309 0.00075 0.00063
Sn5 -0.00101 0.00000 0.00062
Sn6 0.00309 -0.00075 0.00063

Ni10 moved by -0.01359 0.00000 -0.00634
Ca1 -0.00024 -0.00008 -0.00023
Ca2 -0.00024 0.00008 -0.00023
Ni1 -0.01500 0.01018 0.00125
Ni2 -0.00071 0.00132 0.00120
Ni3 -0.01506 -0.00613 0.00118
Ni4 -0.01506 0.00613 0.00118
Ni5 -0.00071 -0.00132 0.00120
Ni6 -0.01500 -0.01018 0.00125
Ni7 0.00014 -0.00142 0.00038
Ni8 0.00014 0.00142 0.00038
Ni9 -0.00127 0.00000 0.00034
Ni10 0.07935 0.00000 0.01539
Sn1 -0.00024 0.00618 -0.00691
Sn2 -0.00024 -0.00618 -0.00691
Sn3 -0.01064 0.00000 -0.00759
Sn4 -0.00130 0.00235 -0.00063
Sn5 -0.00264 0.00000 -0.00064
Sn6 -0.00130 -0.00235 -0.00063

Sn1 moved by 0.01359 0.00000 0.00634
Ca1 0.00903 -0.00182 0.00008
Ca2 0.00084 0.00318 0.00008
Ni1 0.00198 -0.00089 0.00008
Ni2 0.01188 0.02298 0.04239
Ni3 -0.00135 0.00079 0.00020
Ni4 0.03430 0.00476 0.04527
Ni5 0.00075 0.00169 0.00008
Ni6 0.00229 0.00007 0.00019
Ni7 0.04084 0.01753 -0.00060
Ni8 0.00010 0.00017 -0.00043
Ni9 0.03028 0.02445 -0.00076
Ni10 0.00006 -0.00593 0.00689
Sn1 -0.15016 -0.05147 -0.09632
Sn2 -0.00310 0.00028 -0.00069
Sn3 0.01496 -0.01071 -0.00064
Sn4 0.00353 0.00287 0.00015
Sn5 0.00142 0.00305 0.00014
Sn6 0.00235 -0.01100 0.00390

Sn1 moved by -0.01359 0.00000 -0.00634
Ca1 -0.00878 0.00173 -0.00009
Ca2 -0.00080 -0.00314 -0.00009
Ni1 -0.00176 0.00064 -0.00008
Ni2 -0.01208 -0.02361 -0.04479
Ni3 0.00099 -0.00087 -0.00018
Ni4 -0.03324 -0.00422 -0.04194
Ni5 -0.00065 -0.00200 -0.00008
Ni6 -0.00209 0.00019 -0.00019
Ni7 -0.04377 -0.01938 0.00079
Ni8 -0.00049 0.00049 0.00042
Ni9 -0.02822 -0.02308 0.00063
Ni10 -0.00010 0.00620 -0.00737
Sn1 0.15020 0.05206 0.09560
Sn2 0.00272 -0.00111 0.00067
Sn3 -0.01465 0.01114 0.00072
Sn4 -0.00177 0.00020 -0.00014
Sn5 -0.00496 -0.00305 -0.00014
Sn6 -0.00056 0.00780 -0.00374

Sn4 moved by 0.01359 0.00000 0.00634
Ca1 0.01432 -0.00935 0.00557
Ca2 0.01366 -0.01030 0.00598
Ni1 0.00090 0.00144 0.00027
Ni2 0.04623 0.02321 -0.00158
Ni3 0.00140 0.00609 0.00090
Ni4 0.00080 0.00080 0.00027
Ni5 0.02701 0.00969 0.00094
Ni6 -0.00105 0.00338 -0.00148
Ni7 0.00836 0.01383 0.02693
Ni8 0.00220 0.00230 0.00029
Ni9 0.00013 -0.00146 0.00029
Ni10 0.00221 -0.00079 0.00063
Sn1 0.00247 0.00376 0.00014
Sn2 0.00128 0.00898 0.00373
Sn3 -0.00047 -0.00069 0.00014
Sn4 -0.12171 -0.04820 -0.04280
Sn5 -0.00118 -0.00072 -0.00012
Sn6 0.00344 -0.00197 -0.00012

Sn4 moved by -0.01359 0.00000 -0.00634
Ca1 -0.01477 0.00973 -0.00598
Ca2 -0.01328 0.00995 -0.00557
Ni1 -0.00072 -0.00173 -0.00027
Ni2 -0.04391 -0.02135 0.00139
Ni3 -0.00170 -0.00589 -0.00087
Ni4 -0.00107 -0.00075 -0.00027
Ni5 -0.02887 -0.01123 -0.00082
Ni6 0.00125 -0.00356 0.00148
Ni7 -0.00867 -0.01391 -0.02570
Ni8 -0.00262 -0.00165 -0.00030
Ni9 0.00064 0.00144 -0.00029
Ni10 -0.00219 0.00082 -0.00063
Sn1 -0.00283 -0.00297 -0.00014
Sn2 -0.00163 -0.00982 -0.00390
Sn3 0.00128 0.00071 -0.00014
Sn4 0.12316 0.05062 0.04178
Sn5 -0.00239 0.00072 0.00012
Sn6 -0.00167 -0.00115 0.00012
```

## The stretched cell

Its vectors, as rows in Å, are:

```
 0.0000   0.0000   4.2039
 9.0095   0.0000   0.0000
-4.5047   7.8024   0.0000
```

It returned this stress in GPa, positive in tension:

```
1.3829  0.0000  0.0000
0.0000  1.3829  0.0000
0.0000  0.0000  1.3971
```

So its pressure is -1.3881 GPa from the relaxed cell's 0.0005, at a volume +1.20% from it. The largest force left on an atom is 1.3 meV/Å. Its displaced cells returned these forces in eV/Å, with the shifts in Å:

```
at rest
Ca1 0.00000 0.00000 0.00000
Ca2 0.00000 0.00000 0.00000
Ni1 0.00124 0.00035 0.00000
Ni2 -0.00092 0.00089 0.00000
Ni3 -0.00031 -0.00125 0.00000
Ni4 -0.00031 0.00125 0.00000
Ni5 -0.00092 -0.00089 0.00000
Ni6 0.00124 -0.00035 0.00000
Ni7 0.00016 0.00027 0.00000
Ni8 0.00016 -0.00027 0.00000
Ni9 -0.00031 0.00000 0.00000
Ni10 0.00000 0.00000 0.00000
Sn1 0.00061 -0.00105 0.00000
Sn2 0.00061 0.00105 0.00000
Sn3 -0.00121 0.00000 0.00000
Sn4 0.00043 0.00074 0.00000
Sn5 -0.00085 0.00000 0.00000
Sn6 0.00043 -0.00074 0.00000

Ca1 moved by 0.01359 0.00000 0.00634
Ca1 -0.05652 0.00014 -0.01968
Ca2 -0.00060 -0.00064 0.00008
Ni1 0.00183 0.00139 0.00044
Ni2 0.00149 0.00129 0.00044
Ni3 0.00064 -0.00213 0.00046
Ni4 0.00074 0.00144 0.00052
Ni5 0.00002 0.00085 0.00056
Ni6 0.00375 0.00083 0.00063
Ni7 0.00847 -0.00079 -0.00002
Ni8 0.00237 0.00191 0.00000
Ni9 0.00197 -0.00440 0.00000
Ni10 0.00016 -0.00003 0.00021
Sn1 0.00879 -0.00238 0.00009
Sn2 0.00139 -0.00166 0.00009
Sn3 0.00220 0.00447 0.00010
Sn4 0.01421 -0.00810 0.00556
Sn5 -0.00354 -0.00068 0.00536
Sn6 0.01263 0.00851 0.00517

Ca1 moved by -0.01359 0.00000 -0.00634
Ca1 0.05614 0.00014 0.01968
Ca2 0.00061 0.00064 -0.00008
Ni1 0.00065 -0.00068 -0.00045
Ni2 -0.00334 0.00051 -0.00045
Ni3 -0.00125 -0.00038 -0.00043
Ni4 -0.00154 0.00112 -0.00062
Ni5 -0.00185 -0.00266 -0.00058
Ni6 -0.00110 -0.00144 -0.00051
Ni7 -0.00767 0.00133 0.00000
Ni8 -0.00209 -0.00253 0.00001
Ni9 -0.00263 0.00454 0.00002
Ni10 -0.00017 0.00004 -0.00020
Sn1 -0.00775 0.00039 -0.00009
Sn2 -0.00020 0.00377 -0.00010
Sn3 -0.00456 -0.00438 -0.00009
Sn4 -0.01298 0.00927 -0.00517
Sn5 0.00185 0.00067 -0.00536
Sn6 -0.01213 -0.01033 -0.00556

Ni1 moved by 0.01359 0.00000 0.00634
Ca1 0.00058 0.00067 0.00044
Ca2 0.00232 0.00097 0.00054
Ni1 -0.06942 -0.00886 -0.05717
Ni2 -0.00058 -0.00243 -0.00003
Ni3 0.00436 -0.00043 -0.00002
Ni4 -0.00154 -0.00103 0.00134
Ni5 0.01202 0.00391 0.00107
Ni6 -0.00036 0.00133 -0.00291
Ni7 0.00026 0.00069 -0.00010
Ni8 0.00816 0.01219 0.01610
Ni9 0.00394 0.00091 0.00038
Ni10 0.01374 -0.00630 -0.00115
Sn1 0.00243 0.00011 0.00007
Sn2 0.00277 0.00218 0.00019
Sn3 -0.00177 -0.01503 0.04117
Sn4 0.00112 0.00140 0.00027
Sn5 0.02230 0.00603 0.00112
Sn6 -0.00034 0.00367 -0.00131

Ni1 moved by -0.01359 0.00000 -0.00634
Ca1 -0.00059 -0.00067 -0.00045
Ca2 -0.00253 -0.00083 -0.00061
Ni1 0.07209 0.01068 0.05568
Ni2 -0.00127 0.00422 0.00002
Ni3 -0.00500 -0.00207 0.00003
Ni4 0.00096 0.00352 -0.00133
Ni5 -0.01290 -0.00516 -0.00105
Ni6 0.00282 -0.00188 0.00288
Ni7 0.00002 -0.00015 0.00010
Ni8 -0.00776 -0.01224 -0.01537
Ni9 -0.00467 -0.00096 -0.00040
Ni10 -0.01288 0.00582 0.00112
Sn1 -0.00118 -0.00220 -0.00006
Sn2 -0.00153 -0.00006 -0.00020
Sn3 -0.00073 0.01442 -0.04027
Sn4 -0.00025 0.00011 -0.00027
Sn5 -0.02574 -0.00722 -0.00106
Sn6 0.00115 -0.00533 0.00125

Ni1 moved by -0.00750 0.01299 0.00000
Ca1 0.00068 0.00161 0.00000
Ca2 -0.00253 0.00011 0.00000
Ni1 0.03034 -0.11726 0.00000
Ni2 -0.00241 0.00604 0.00000
Ni3 -0.00403 -0.00255 0.00000
Ni4 -0.00190 -0.00129 0.00000
Ni5 0.00029 0.00126 0.00000
Ni6 0.00055 0.01288 0.00000
Ni7 0.00016 -0.00034 0.00000
Ni8 0.00514 0.00032 0.00000
Ni9 -0.00186 0.00076 0.00000
Ni10 -0.01550 0.00838 0.00000
Sn1 -0.00106 -0.00161 0.00000
Sn2 -0.00059 -0.00103 0.00000
Sn3 -0.00901 0.03507 0.00000
Sn4 0.00144 0.00251 0.00000
Sn5 0.00246 0.00439 0.00000
Sn6 -0.00218 0.05076 0.00000

Ni1 moved by 0.00750 -0.01299 0.00000
Ca1 -0.00065 -0.00157 0.00000
Ca2 0.00232 0.00000 0.00000
Ni1 -0.02906 0.11754 0.00000
Ni2 0.00051 -0.00420 0.00000
Ni3 0.00337 0.00007 0.00000
Ni4 0.00132 0.00375 0.00000
Ni5 -0.00227 -0.00314 0.00000
Ni6 0.00187 -0.01465 0.00000
Ni7 0.00015 0.00085 0.00000
Ni8 -0.00479 -0.00095 0.00000
Ni9 0.00122 -0.00080 0.00000
Ni10 0.01658 -0.00898 0.00000
Sn1 0.00235 -0.00051 0.00000
Sn2 0.00184 0.00317 0.00000
Sn3 0.00665 -0.03599 0.00000
Sn4 -0.00064 -0.00113 0.00000
Sn5 -0.00407 -0.00434 0.00000
Sn6 0.00328 -0.04913 0.00000

Ni7 moved by 0.01359 0.00000 0.00634
Ca1 0.00781 0.00113 0.00000
Ca2 0.00224 -0.00448 -0.00002
Ni1 0.00136 0.00043 -0.00010
Ni2 0.01679 -0.00600 0.01642
Ni3 0.00100 -0.00045 0.00041
Ni4 -0.00079 0.00133 -0.00010
Ni5 0.00194 0.00083 0.00038
Ni6 0.00913 -0.00992 0.01538
Ni7 -0.09119 -0.00303 -0.05514
Ni8 -0.00031 0.00057 0.00046
Ni9 -0.00083 -0.00088 0.00044
Ni10 -0.00035 0.00111 -0.00037
Sn1 0.04176 0.01462 -0.00066
Sn2 0.00090 0.00126 -0.00038
Sn3 -0.00162 -0.00605 -0.00055
Sn4 0.00874 0.01276 0.02329
Sn5 0.00067 -0.00243 0.00028
Sn6 0.00275 -0.00080 0.00027

Ni7 moved by -0.01359 0.00000 -0.00634
Ca1 -0.00832 -0.00115 0.00002
Ca2 -0.00222 0.00438 0.00000
Ni1 0.00112 0.00027 0.00010
Ni2 -0.01782 0.00764 -0.01508
Ni3 -0.00162 -0.00204 -0.00038
Ni4 0.00016 0.00116 0.00011
Ni5 -0.00382 -0.00269 -0.00041
Ni6 -0.00679 0.00966 -0.01609
Ni7 0.08887 0.00307 0.05576
Ni8 0.00062 -0.00109 -0.00044
Ni9 0.00022 0.00086 -0.00046
Ni10 0.00031 -0.00113 0.00035
Sn1 -0.03796 -0.01550 0.00046
Sn2 0.00033 0.00086 0.00037
Sn3 -0.00068 0.00595 0.00057
Sn4 -0.00814 -0.01202 -0.02433
Sn5 -0.00236 0.00244 -0.00027
Sn6 -0.00188 -0.00067 -0.00028

Ni10 moved by 0.01359 0.00000 0.00634
Ca1 0.00016 0.00003 0.00021
Ca2 0.00016 -0.00003 0.00021
Ni1 0.01411 -0.00846 -0.00110
Ni2 0.00007 -0.00016 -0.00114
Ni3 0.01421 0.00466 -0.00116
Ni4 0.01421 -0.00466 -0.00116
Ni5 0.00007 0.00016 -0.00114
Ni6 0.01411 0.00846 -0.00110
Ni7 -0.00016 0.00140 -0.00035
Ni8 -0.00016 -0.00140 -0.00035
Ni9 0.00125 0.00000 -0.00039
Ni10 -0.07153 0.00000 -0.01297
Sn1 0.00053 -0.00654 0.00641
Sn2 0.00053 0.00654 0.00641
Sn3 0.00735 0.00000 0.00581
Sn4 0.00257 -0.00002 0.00061
Sn5 -0.00005 0.00000 0.00060
Sn6 0.00257 0.00002 0.00061

Ni10 moved by -0.01359 0.00000 -0.00634
Ca1 -0.00017 -0.00005 -0.00020
Ca2 -0.00017 0.00005 -0.00020
Ni1 -0.01252 0.00972 0.00117
Ni2 -0.00184 0.00199 0.00112
Ni3 -0.01393 -0.00658 0.00111
Ni4 -0.01393 0.00658 0.00111
Ni5 -0.00184 -0.00199 0.00112
Ni6 -0.01252 -0.00972 0.00117
Ni7 0.00050 -0.00083 0.00037
Ni8 0.00050 0.00083 0.00037
Ni9 -0.00195 0.00000 0.00033
Ni10 0.07212 0.00000 0.01298
Sn1 0.00077 0.00397 -0.00601
Sn2 0.00077 -0.00397 -0.00601
Sn3 -0.01062 0.00000 -0.00662
Sn4 -0.00172 0.00150 -0.00060
Sn5 -0.00171 0.00000 -0.00061
Sn6 -0.00172 -0.00150 -0.00060

Sn1 moved by 0.01359 0.00000 0.00634
Ca1 0.00838 -0.00164 0.00009
Ca2 0.00081 0.00295 0.00009
Ni1 0.00305 -0.00039 0.00006
Ni2 0.01026 0.02203 0.03960
Ni3 -0.00143 -0.00051 0.00020
Ni4 0.03178 0.00521 0.04231
Ni5 -0.00024 0.00089 0.00007
Ni6 0.00339 -0.00032 0.00019
Ni7 0.03878 0.01698 -0.00047
Ni8 0.00043 -0.00046 -0.00038
Ni9 0.02784 0.02282 -0.00062
Ni10 -0.00014 -0.00513 0.00599
Sn1 -0.14015 -0.04979 -0.08960
Sn2 -0.00212 0.00173 -0.00062
Sn3 0.01234 -0.01008 -0.00058
Sn4 0.00302 0.00202 0.00014
Sn5 0.00226 0.00298 0.00013
Sn6 0.00173 -0.00929 0.00340

Sn1 moved by -0.01359 0.00000 -0.00634
Ca1 -0.00816 0.00156 -0.00010
Ca2 -0.00078 -0.00292 -0.00010
Ni1 -0.00056 0.00110 -0.00007
Ni2 -0.01240 -0.02110 -0.04185
Ni3 0.00076 -0.00202 -0.00018
Ni4 -0.03110 -0.00226 -0.03918
Ni5 -0.00163 -0.00270 -0.00006
Ni6 -0.00091 -0.00037 -0.00019
Ni7 -0.04094 -0.01759 0.00066
Ni8 -0.00014 -0.00007 0.00037
Ni9 -0.02721 -0.02151 0.00050
Ni10 0.00010 0.00538 -0.00643
Sn1 0.14182 0.04757 0.08892
Sn2 0.00337 0.00026 0.00060
Sn3 -0.01525 0.01049 0.00065
Sn4 -0.00219 -0.00058 -0.00013
Sn5 -0.00391 -0.00298 -0.00013
Sn6 -0.00088 0.00773 -0.00326

Sn4 moved by 0.01359 0.00000 0.00634
Ca1 0.01337 -0.00855 0.00517
Ca2 0.01256 -0.00954 0.00556
Ni1 0.00191 0.00182 0.00027
Ni2 0.04159 0.02149 -0.00137
Ni3 0.00165 0.00498 0.00111
Ni4 0.00066 0.00206 0.00027
Ni5 0.02086 0.00598 0.00113
Ni6 0.00050 0.00274 -0.00127
Ni7 0.00863 0.01293 0.02438
Ni8 0.00245 0.00170 0.00027
Ni9 -0.00055 -0.00143 0.00028
Ni10 0.00216 -0.00075 0.00060
Sn1 0.00323 0.00225 0.00013
Sn2 0.00195 0.00951 0.00326
Sn3 -0.00208 -0.00069 0.00013
Sn4 -0.11155 -0.04269 -0.03967
Sn5 -0.00021 -0.00073 -0.00012
Sn6 0.00288 -0.00108 -0.00012

Sn4 moved by -0.01359 0.00000 -0.00634
Ca1 -0.01381 0.00890 -0.00556
Ca2 -0.01221 0.00922 -0.00517
Ni1 0.00055 -0.00114 -0.00027
Ni2 -0.04137 -0.01826 0.00119
Ni3 -0.00225 -0.00727 -0.00107
Ni4 -0.00125 0.00045 -0.00027
Ni5 -0.02444 -0.00886 -0.00104
Ni6 0.00198 -0.00384 0.00128
Ni7 -0.00826 -0.01186 -0.02324
Ni8 -0.00218 -0.00224 -0.00028
Ni9 -0.00006 0.00141 -0.00027
Ni10 -0.00213 0.00077 -0.00061
Sn1 -0.00197 -0.00428 -0.00013
Sn2 -0.00067 -0.00751 -0.00340
Sn3 -0.00036 0.00071 -0.00013
Sn4 0.11195 0.04348 0.03875
Sn5 -0.00147 0.00072 0.00012
Sn6 -0.00206 -0.00040 0.00012
```

## The modes' shifts

Each relaxed mode's eigenvector was applied to the two cells' dynamical matrices, which gives its frequency in each to first order and keeps the modes paired. The bulk modulus from the two cells is 2.8634/0.02400 = 119.3 GPa. For the highest mode the slope is (283.00 − 271.26)/2.8634 = 4.10 cm⁻¹ per GPa, and its Grüneisen parameter, the modulus times the slope over the frequency, is 119.3 × 4.10/277.1 = 1.77. An error bar is half the difference between the slopes from squeezing and from stretching, so it holds both the noise and the curvature.

| cm⁻¹ | Symmetry | Squeezed | Stretched | Slope (cm⁻¹ per GPa) | Grüneisen parameter | Kinetic energy and motion |
| --- | --- | --- | --- | --- | --- | --- |
| 78.18 | E′ | 78.99 | 77.39 | 0.56 ± 0.01 | 0.85 | Sn 88% |
| 85.65 | E″ | 87.32 | 83.99 | 1.16 ± 0.03 | 1.62 | Sn 55%, Ni 45% |
| 91.26 | A2″ | 93.84 | 88.71 | 1.79 ± 0.05 | 2.34 | Ni 49%, Sn 42% |
| 94.68 | A2′ | 96.36 | 93.04 | 1.16 ± 0.03 | 1.46 | Sn 62%, Ni 38% |
| 95.73 | E″ | 97.53 | 93.94 | 1.25 ± 0.04 | 1.56 | Sn 83%, Ni 17% |
| 100.04 | E′ | 101.77 | 98.34 | 1.20 ± 0.03 | 1.43 | Sn 65%, Ni 26% |
| 106.64 | A1′ | 108.79 | 104.52 | 1.49 ± 0.04 | 1.67 | Sn 72%, Ni 28% |
| 107.54 | A2″ | 111.30 | 103.80 | 2.62 ± 0.08 | 2.91 | Ni 67%, Sn 26% |
| 122.01 | A2′ | 122.93 | 121.06 | 0.65 ± 0.03 | 0.64 | Sn 67%, Ni 33% |
| 126.05 | A1′ | 128.26 | 123.89 | 1.53 ± 0.03 | 1.45 | Sn 84%, Ni 16% |
| 126.21 | E′ | 128.68 | 123.77 | 1.71 ± 0.05 | 1.62 | Ni 71%, Sn 27% |
| 140.14 | E′ | 143.78 | 136.55 | 2.52 ± 0.06 | 2.15 | Ni 88% |
| 145.37 | A2′ | 150.55 | 140.29 | 3.58 ± 0.08 | 2.94 | Ni 75%, Sn 25% |
| 148.74 | A1″ | 152.11 | 145.40 | 2.35 ± 0.06 | 1.88 | Ca 100% |
| 159.72 | A2″ | 163.01 | 156.46 | 2.29 ± 0.06 | 1.71 | Ca 76%, Sn 16% |
| 160.88 | E′ | 164.26 | 157.55 | 2.34 ± 0.06 | 1.74 | Ni 45%, Sn 29%, Ca 25% |
| 168.02 | E′ | 171.87 | 164.20 | 2.68 ± 0.07 | 1.90 | Ni 44%, Ca 36%, Sn 20% |
| 172.49 | E″ | 175.92 | 169.08 | 2.39 ± 0.07 | 1.65 | Ni 83%, Sn 17% |
| 174.23 | A1′ | 178.08 | 170.42 | 2.67 ± 0.07 | 1.83 | Ni 91% |
| 178.97 | E′ | 183.37 | 174.60 | 3.06 ± 0.09 | 2.04 | Ni 52%, Ca 46% |
| 189.13 | E′ | 193.44 | 184.88 | 2.99 ± 0.08 | 1.88 | Ca 57%, Ni 32% |
| 196.98 | E′ | 202.98 | 191.05 | 4.16 ± 0.10 | 2.52 | Ni 68%, Sn 21% |
| 197.52 | A1′ | 201.59 | 193.48 | 2.83 ± 0.08 | 1.71 | Ni 94% |
| 204.43 | A2′ | 209.15 | 199.78 | 3.27 ± 0.08 | 1.91 | Ni 96% |
| 206.34 | A1″ | 210.50 | 202.20 | 2.90 ± 0.08 | 1.67 | Ni 100% |
| 209.98 | A2″ | 214.75 | 205.27 | 3.31 ± 0.09 | 1.88 | Ni 64%, Sn 34% |
| 218.65 | A2′ | 222.21 | 215.12 | 2.47 ± 0.07 | 1.35 | Ni 58%, Sn 42% |
| 219.80 | E′ | 224.53 | 215.13 | 3.28 ± 0.08 | 1.78 | Ni 71%, Sn 29% |
| 233.34 | E′ | 238.46 | 228.31 | 3.54 ± 0.09 | 1.81 | Ni 92% |
| 239.84 | E″ | 245.67 | 234.07 | 4.05 ± 0.10 | 2.01 | Ni 87% |
| 246.56 | E′ | 252.06 | 241.14 | 3.82 ± 0.09 | 1.85 | Ni 59%, Sn 41% |
| 269.17 | A1′ | 276.33 | 262.13 | 4.96 ± 0.11 | 2.20 | Ni 71%, Sn 29% |
| 269.97 | E″ | 275.21 | 264.78 | 3.64 ± 0.10 | 1.61 | Ni 67%, Sn 33% |
| 277.10 | A2″ | 283.00 | 271.26 | 4.10 ± 0.11 | 1.77 | Ni 70%, Sn 30% |

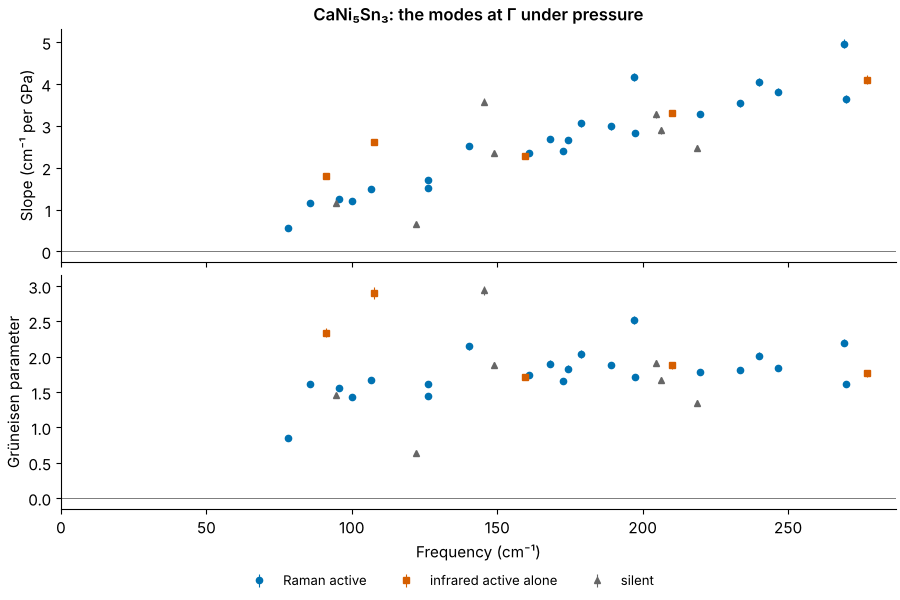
The slope with pressure (top) and the Grüneisen parameter (bottom) of each mode at Γ of polymorph S1 of CaNi5Sn3. An error bar is half the difference between the slopes from squeezing and from stretching.

The error bars are numerical, and rounded up. They leave out the functional's own error, which is usually the larger, and all effects of temperature.

```
Our DFT code, r²SCAN+rVV10, the stress and forces of a strained cell: 18 atoms (P-62m at rest), 9×5×5 k-points, 500 eV, 10 s (median of 12 runs) on one NVIDIA H100 GPU
Our DFT code, r²SCAN+rVV10, the forces in the squeezed cell: 18 atoms (P-62m at rest), 8×5×5 k-points, 500 eV, 5 s (median of 15 runs) on one NVIDIA H100 GPU
Our DFT code, r²SCAN+rVV10, the forces in the stretched cell: 18 atoms (P-62m at rest), 8×5×5 k-points, 500 eV, 5 s (median of 15 runs) on one NVIDIA H100 GPU
```
